# The electronic structure of Au5I4Cl, state by state (part 1 of 2)

The nominal charges in Au5I4Cl are Au +1, I -1 and Cl -1. A search with a learned interatomic potential found its low states, of which a few were chosen to stand for the rest. The states were relaxed in DFT (VASP 6.6.1, r²SCAN+rVV10, PAW, a cutoff of 600 eV, no spin-orbit coupling and no U), keeping their symmetry. They were picked by the potential's energies, as the lowest states of the close polymorphs and of some unlike ones, with samples of the orderings, so some low states are left out. The relaxations used a coarser k-mesh than the final energies and bands. A structure is given by its space group, its conventional cell in Å and degrees, and one atom of each site, with its Wyckoff position and fractional coordinates. Wave vectors and meshes refer to the primitive cell that was calculated, which isn't always the one printed. An atom's neighbours are those within 1.2 times the distance of its nearest, with each distance scaled by the two atoms' covalent radii, and any within the sum of those radii.

F1-1, one ordering of polymorph F1, has 40 atoms in the cell that was calculated.
Its relaxation, from the learned potential's structure, with the volume in Å³/atom, the pressure in GPa, the largest force in eV/Å and the energy in meV/atom above the last step's:
30.159 +1.30 0.327 +3.57
30.766 +0.94 0.326 +2.60
30.874 +0.41 0.122 +0.47
31.066 +0.02 0.011 0.00
Relaxed:
P1; a 9.422, b 9.624, c 14.351, α 105.5, β 97.2, γ 90.7
Au 0.398 0.057 0.747
Au 0.098 0.950 0.745
Au 0.107 0.956 0.257
Au 0.197 0.654 0.257
Au 0.199 0.661 0.749
Au 0.902 0.547 0.748
Au 0.895 0.549 0.249
Au 0.002 0.254 0.256
Au 0.998 0.247 0.744
Au 0.694 0.162 0.742
Au 0.700 0.151 0.251
Au 0.800 0.852 0.254
Au 0.803 0.835 0.744
Au 0.503 0.746 0.747
Au 0.504 0.754 0.255
Au 0.602 0.453 0.251
Au 0.599 0.448 0.745
Au 0.301 0.344 0.749
Au 0.304 0.356 0.258
Au 0.406 0.054 0.251
I 0.996 0.028 0.589
I 0.922 0.843 0.101
I 0.295 0.066 0.412
I 0.716 0.434 0.090
I 0.068 0.664 0.411
I 0.186 0.876 0.905
I 0.520 0.042 0.091
I 0.877 0.260 0.411
I 0.993 0.462 0.901
I 0.435 0.849 0.597
I 0.321 0.641 0.102
I 0.772 0.057 0.888
I 0.220 0.440 0.600
I 0.124 0.244 0.099
I 0.490 0.475 0.413
I 0.576 0.652 0.902
Cl 0.374 0.255 0.887
Cl 0.822 0.631 0.608
Cl 0.624 0.255 0.605
Cl 0.679 0.859 0.392
Au has 2 I/Cl at 2.38–2.63 Å.
By those neighbours, the Au polyhedra share corners with one another and form chains. All the bonds between cations and anions together form chains.

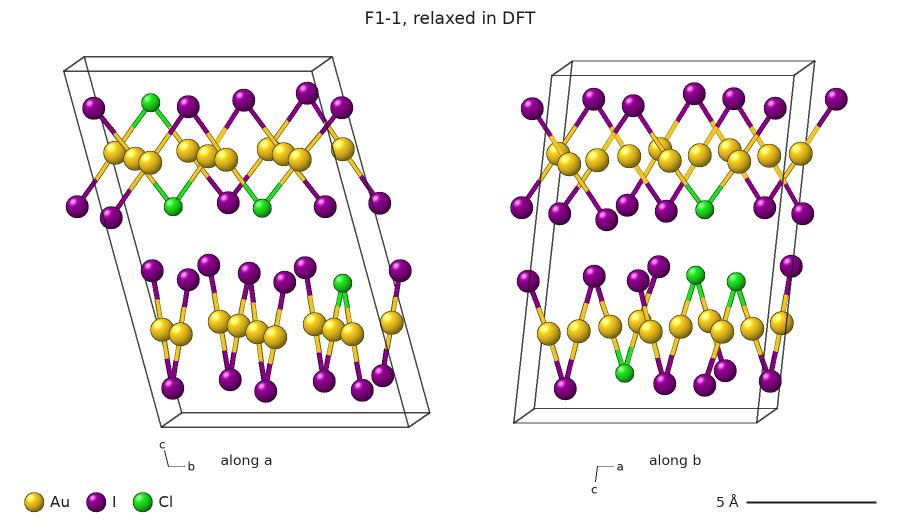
F1-1, relaxed in DFT, seen along a (left) and along b (right), with its conventional cell outlined.

Volume 31.07 Å³/atom. Energy 0.0 meV/atom above DFT's lowest, where the learned potential had 0.0 above its own lowest of these.
On the final k-mesh, 3×3×2, the largest force is 0.012 eV/Å.
The gap is 1.77 eV, and the smallest direct one 1.95 eV.
The valence top lies at k = (0.000, 0.000, 0.000) in the calculated cell's axes, and is, by the weights at the k-mesh's own edge, 55% Au d and 40% I p. Its inverse masses along x, y and z are 2.88, 1.88 and 0.35 per electron mass.
The conduction bottom lies at k = (0.333, 0.000, 0.500) in the calculated cell's axes, and is, by the weights at the k-mesh's own edge, 30% I p, 25% Au s, 23% Au d, 6% I d and 6% Au p. Its inverse masses along x, y and z are 0.99, 1.24 and 1.30 per electron mass.
The relaxation and the bands in r²SCAN+rVV10 took 8881 s on 16 CPU cores (Intel(R) Xeon(R) Processor @ 2.80GHz).
In our DFT code, on that code's own k-mesh, r²SCAN without rVV10 gives a gap of 1.74 eV and the hybrid with 16.3% exact exchange 2.71 eV. That share is 1/ε∞, with ε∞ = 6.12 from r²SCAN's linear response for this state. Adding the shift gives 2.75 eV.
The density of states per eV and atom, smeared by 0.1 eV, against the energy in eV from the valence top. An orbital's share counts only what lies in the atoms' spheres. Energies with no states are left out. Columns: total, Cl p, I p, I d, Au s, Au p, Au d.
-6.8: 0.04 0.00 0.01 0.00 0.00 0.00 0.01
-6.6: 0.25 0.02 0.03 0.00 0.02 0.00 0.07
-6.4: 0.61 0.07 0.06 0.00 0.03 0.00 0.18
-6.2: 0.69 0.05 0.10 0.00 0.04 0.00 0.21
-6.0: 1.02 0.07 0.17 0.00 0.05 0.00 0.31
-5.8: 0.79 0.04 0.15 0.00 0.04 0.00 0.24
-5.6: 0.78 0.02 0.18 0.01 0.04 0.00 0.26
-5.4: 0.62 0.01 0.14 0.01 0.03 0.00 0.24
-5.2: 0.53 0.02 0.06 0.00 0.01 0.00 0.27
-5.0: 0.95 0.05 0.05 0.00 0.01 0.00 0.53
-4.8: 1.51 0.03 0.13 0.00 0.03 0.02 0.86
-4.6: 2.37 0.04 0.21 0.01 0.03 0.03 1.42
-4.4: 2.33 0.04 0.21 0.01 0.03 0.04 1.42
-4.2: 1.56 0.03 0.17 0.00 0.02 0.04 0.87
-4.0: 1.43 0.03 0.20 0.00 0.02 0.04 0.73
-3.8: 1.30 0.03 0.17 0.00 0.01 0.04 0.69
-3.6: 1.54 0.02 0.15 0.00 0.03 0.03 0.92
-3.4: 1.78 0.02 0.12 0.00 0.03 0.02 1.19
-3.2: 2.22 0.03 0.10 0.00 0.02 0.02 1.66
-3.0: 2.23 0.04 0.13 0.00 0.02 0.02 1.65
-2.8: 2.52 0.04 0.15 0.00 0.02 0.03 1.87
-2.6: 2.23 0.05 0.18 0.00 0.02 0.03 1.58
-2.4: 1.60 0.06 0.23 0.00 0.01 0.03 0.93
-2.2: 1.30 0.06 0.25 0.00 0.01 0.03 0.62
-2.0: 1.20 0.06 0.25 0.00 0.01 0.03 0.51
-1.8: 0.99 0.04 0.21 0.00 0.01 0.02 0.45
-1.6: 0.91 0.02 0.27 0.00 0.01 0.01 0.33
-1.4: 1.15 0.02 0.41 0.00 0.02 0.01 0.33
-1.2: 1.01 0.01 0.36 0.00 0.02 0.01 0.30
-1.0: 0.80 0.01 0.24 0.00 0.03 0.01 0.28
-0.8: 0.62 0.01 0.15 0.00 0.03 0.01 0.27
-0.6: 0.52 0.01 0.11 0.00 0.02 0.01 0.26
-0.4: 0.42 0.01 0.08 0.00 0.02 0.00 0.22
-0.2: 0.15 0.00 0.03 0.00 0.01 0.00 0.08
0.0: 0.04 0.00 0.01 0.00 0.00 0.00 0.02
1.6: 0.01 0.00 0.00 0.00 0.00 0.00 0.00
1.8: 0.18 0.01 0.03 0.01 0.02 0.01 0.02
2.0: 0.53 0.02 0.08 0.02 0.07 0.02 0.06
2.2: 0.61 0.02 0.10 0.02 0.08 0.03 0.07
2.4: 0.69 0.02 0.13 0.02 0.08 0.03 0.09
2.6: 0.93 0.02 0.17 0.02 0.11 0.05 0.12
2.8: 0.87 0.02 0.16 0.02 0.10 0.05 0.10
3.0: 0.62 0.01 0.10 0.02 0.07 0.05 0.05
3.2: 0.53 0.01 0.07 0.01 0.06 0.06 0.04
3.4: 0.42 0.01 0.05 0.01 0.05 0.05 0.03
3.6: 0.23 0.00 0.02 0.01 0.02 0.03 0.01
3.8: 0.27 0.00 0.02 0.01 0.02 0.05 0.02
4.0: 0.41 0.00 0.02 0.01 0.02 0.08 0.02
4.2: 0.33 0.00 0.02 0.01 0.02 0.06 0.02
4.4: 0.22 0.00 0.01 0.01 0.01 0.04 0.02
4.6: 0.22 0.00 0.01 0.01 0.01 0.04 0.02
4.8: 0.33 0.00 0.01 0.01 0.02 0.05 0.03
5.0: 0.22 0.00 0.01 0.01 0.01 0.04 0.02
5.2: 0.17 0.00 0.01 0.01 0.01 0.03 0.01
5.4: 0.25 0.00 0.01 0.01 0.03 0.03 0.02
5.6: 0.20 0.00 0.01 0.01 0.03 0.02 0.01
5.8: 0.14 0.00 0.00 0.01 0.01 0.02 0.01
6.0: 0.29 0.00 0.01 0.02 0.03 0.03 0.02
6.2: 0.36 0.00 0.01 0.02 0.03 0.04 0.02
6.4: 0.38 0.00 0.01 0.03 0.02 0.03 0.02
6.6: 0.48 0.00 0.01 0.04 0.02 0.03 0.02
6.8: 0.47 0.00 0.01 0.05 0.01 0.03 0.02

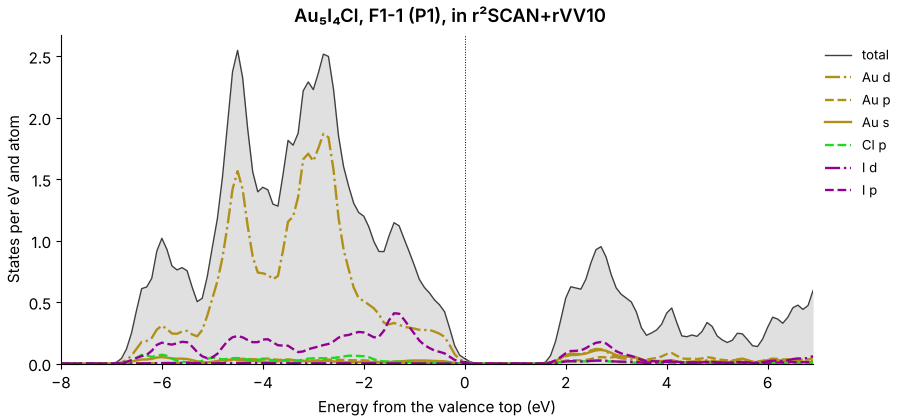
Density of states of F1-1, smeared by 0.1 eV. The gap on the k-mesh is 1.77 eV. The valence top has most weight on Au d, and the conduction bottom on I p. No bands along a path were calculated for this cell of 40 atoms.

F1-128, an ordering of polymorph F1, has 40 atoms in the cell that was calculated.
Its relaxation, from the learned potential's structure, with the volume in Å³/atom, the pressure in GPa, the largest force in eV/Å and the energy in meV/atom above the last step's:
30.222 +1.99 1.481 +36.49
30.830 +1.61 1.483 +35.78
30.875 +1.11 0.903 +10.16
30.957 +0.46 0.360 +1.51
31.012 +0.10 0.582 +1.55
31.042 -0.10 0.263 +0.78
31.133 -0.25 0.210 +0.56
31.102 +0.01 0.195 +0.29
31.046 +0.15 0.341 +0.68
31.051 -0.02 0.155 +0.26
31.065 -0.07 0.156 +0.23
31.093 -0.01 0.118 +0.12
31.101 +0.02 0.098 +0.16
31.081 -0.05 0.090 +0.03
31.064 -0.06 0.059 +0.09
31.055 -0.04 0.054 +0.02
31.009 +0.07 0.039 +0.03
31.087 -0.03 0.041 +0.02
31.099 -0.03 0.060 +0.04
31.103 +0.03 0.019 0.00
Relaxed:
P1; a 9.497, b 9.514, c 14.440, α 105.7, β 97.7, γ 90.1
Au 0.398 0.054 0.750
Au 0.100 0.946 0.747
Au 0.099 0.953 0.253
Au 0.205 0.655 0.255
Au 0.200 0.647 0.746
Au 0.901 0.544 0.750
Au 0.902 0.553 0.254
Au 0.992 0.252 0.259
Au 0.998 0.258 0.752
Au 0.697 0.154 0.745
Au 0.700 0.153 0.254
Au 0.803 0.854 0.252
Au 0.801 0.845 0.745
Au 0.499 0.753 0.747
Au 0.500 0.752 0.252
Au 0.605 0.454 0.252
Au 0.600 0.444 0.746
Au 0.299 0.350 0.748
Au 0.313 0.359 0.257
Au 0.402 0.054 0.252
I 0.010 0.045 0.597
I 0.921 0.835 0.095
I 0.280 0.076 0.408
I 0.368 0.264 0.906
I 0.812 0.620 0.593
I 0.720 0.442 0.096
I 0.087 0.658 0.409
I 0.177 0.857 0.904
I 0.523 0.039 0.097
I 0.424 0.845 0.593
I 0.316 0.640 0.095
I 0.682 0.869 0.407
I 0.784 0.068 0.897
I 0.230 0.437 0.591
I 0.120 0.247 0.110
I 0.586 0.658 0.899
Cl 0.618 0.242 0.607
Cl 0.869 0.259 0.394
Cl 0.980 0.460 0.890
Cl 0.492 0.459 0.391
Au has 2 I/Cl at 2.39–2.63 Å.
By those neighbours, the Au polyhedra share corners with one another and form chains. All the bonds between cations and anions together form chains.

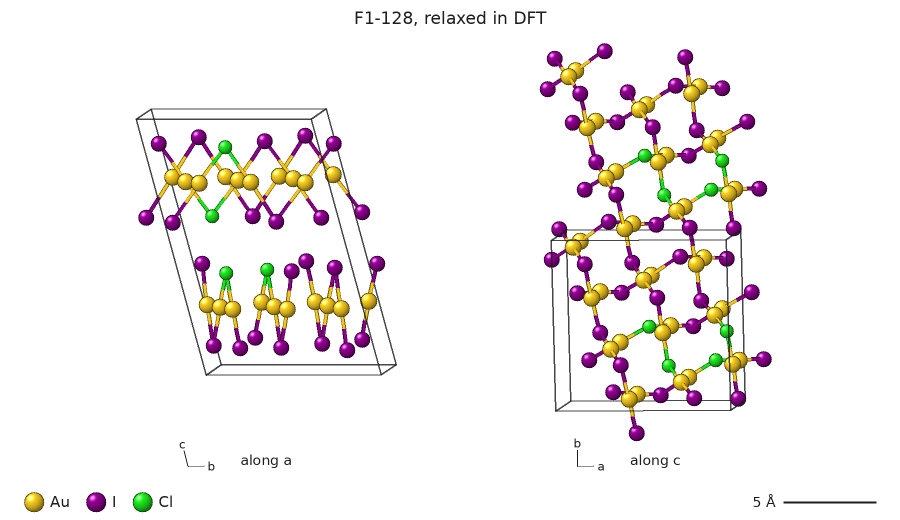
F1-128, relaxed in DFT, seen along a (left) and along c (right), with its conventional cell outlined.

Volume 31.10 Å³/atom. Energy +1.2 meV/atom above DFT's lowest, where the learned potential had +1.0 above its own lowest of these.
On the final k-mesh, 3×3×2, the largest force is 0.021 eV/Å.
The gap is 1.78 eV, and the smallest direct one 1.97 eV.
The valence top lies at k = (0.000, 0.000, 0.000) in the calculated cell's axes, and is, by the weights at the k-mesh's own edge, 56% Au d, 37% I p and 4% Cl p. Its inverse masses along x, y and z are 2.04, 1.98 and 0.43 per electron mass.
The conduction bottom lies at k = (0.000, 0.333, 0.500) in the calculated cell's axes, and is, by the weights at the k-mesh's own edge, 29% I p, 24% Au d, 24% Au s, 6% I d and 6% Au p. Its inverse masses along x, y and z are 1.24, 1.01 and 2.11 per electron mass.
The relaxation and the bands in r²SCAN+rVV10 took 19822 s on 16 CPU cores (AMD EPYC).
In our DFT code, on that code's own k-mesh, r²SCAN without rVV10 gives a gap of 1.74 eV and the hybrid with 16.3% exact exchange 2.71 eV. That share is 1/ε∞, with ε∞ = 6.12 from r²SCAN's linear response for F1-1, since this one's own ε∞ wasn't calculated. Adding the shift gives 2.76 eV.
The density of states per eV and atom, smeared by 0.1 eV, against the energy in eV from the valence top. An orbital's share counts only what lies in the atoms' spheres. Energies with no states are left out. Columns: total, Au s, Au p, Au d, I p, I d, Cl p.
-6.8: 0.03 0.00 0.00 0.01 0.00 0.00 0.00
-6.6: 0.20 0.01 0.00 0.05 0.02 0.00 0.02
-6.4: 0.52 0.03 0.00 0.15 0.05 0.00 0.06
-6.2: 0.62 0.03 0.00 0.19 0.09 0.00 0.05
-6.0: 1.01 0.05 0.00 0.30 0.17 0.00 0.07
-5.8: 0.93 0.05 0.01 0.28 0.17 0.00 0.05
-5.6: 0.83 0.04 0.00 0.27 0.19 0.01 0.02
-5.4: 0.69 0.03 0.00 0.27 0.15 0.01 0.01
-5.2: 0.35 0.01 0.00 0.17 0.05 0.00 0.01
-5.0: 0.88 0.01 0.00 0.50 0.05 0.00 0.04
-4.8: 1.51 0.03 0.01 0.86 0.12 0.00 0.04
-4.6: 2.22 0.03 0.03 1.32 0.20 0.01 0.04
-4.4: 2.56 0.03 0.04 1.59 0.22 0.01 0.04
-4.2: 1.59 0.02 0.04 0.87 0.18 0.00 0.03
-4.0: 1.37 0.01 0.04 0.70 0.18 0.00 0.03
-3.8: 1.32 0.01 0.04 0.69 0.18 0.00 0.03
-3.6: 1.49 0.03 0.03 0.85 0.16 0.00 0.03
-3.4: 1.75 0.03 0.03 1.16 0.12 0.00 0.02
-3.2: 2.07 0.02 0.02 1.57 0.08 0.00 0.03
-3.0: 2.22 0.02 0.02 1.64 0.13 0.00 0.04
-2.8: 2.58 0.02 0.03 1.93 0.15 0.00 0.04
-2.6: 2.35 0.02 0.03 1.67 0.19 0.00 0.04
-2.4: 1.60 0.01 0.03 0.94 0.23 0.00 0.05
-2.2: 1.38 0.01 0.03 0.67 0.24 0.00 0.08
-2.0: 1.21 0.01 0.03 0.51 0.25 0.00 0.06
-1.8: 0.99 0.01 0.02 0.45 0.21 0.00 0.04
-1.6: 0.90 0.01 0.01 0.34 0.25 0.00 0.02
-1.4: 1.14 0.02 0.01 0.33 0.41 0.00 0.02
-1.2: 1.00 0.02 0.01 0.29 0.36 0.00 0.01
-1.0: 0.85 0.02 0.01 0.29 0.27 0.00 0.01
-0.8: 0.66 0.03 0.01 0.29 0.16 0.00 0.01
-0.6: 0.52 0.02 0.01 0.26 0.11 0.00 0.01
-0.4: 0.44 0.02 0.00 0.23 0.09 0.00 0.01
-0.2: 0.18 0.01 0.00 0.10 0.04 0.00 0.00
0.0: 0.05 0.00 0.00 0.02 0.01 0.00 0.00
1.6: 0.01 0.00 0.00 0.00 0.00 0.00 0.00
1.8: 0.14 0.02 0.01 0.02 0.02 0.00 0.00
2.0: 0.53 0.07 0.02 0.06 0.08 0.02 0.02
2.2: 0.61 0.08 0.03 0.07 0.10 0.02 0.02
2.4: 0.64 0.08 0.03 0.08 0.12 0.02 0.02
2.6: 0.93 0.11 0.05 0.12 0.17 0.02 0.02
2.8: 0.90 0.11 0.05 0.10 0.17 0.02 0.02
3.0: 0.61 0.07 0.05 0.06 0.11 0.02 0.01
3.2: 0.56 0.06 0.07 0.04 0.07 0.02 0.01
3.4: 0.43 0.05 0.05 0.03 0.05 0.01 0.01
3.6: 0.21 0.02 0.03 0.01 0.02 0.01 0.00
3.8: 0.26 0.02 0.04 0.02 0.02 0.01 0.00
4.0: 0.41 0.02 0.08 0.02 0.02 0.01 0.00
4.2: 0.36 0.02 0.07 0.02 0.02 0.01 0.00
4.4: 0.23 0.01 0.04 0.02 0.01 0.01 0.00
4.6: 0.20 0.01 0.03 0.02 0.01 0.01 0.00
4.8: 0.29 0.02 0.04 0.02 0.01 0.01 0.00
5.0: 0.31 0.01 0.05 0.02 0.01 0.01 0.00
5.2: 0.13 0.01 0.02 0.01 0.00 0.01 0.00
5.4: 0.24 0.03 0.03 0.02 0.01 0.01 0.00
5.6: 0.21 0.04 0.02 0.01 0.01 0.01 0.00
5.8: 0.13 0.01 0.02 0.01 0.00 0.01 0.00
6.0: 0.25 0.02 0.03 0.01 0.01 0.02 0.00
6.2: 0.39 0.03 0.04 0.02 0.01 0.03 0.00
6.4: 0.38 0.02 0.03 0.02 0.01 0.02 0.00
6.6: 0.51 0.02 0.04 0.02 0.01 0.04 0.00
6.8: 0.41 0.01 0.03 0.02 0.01 0.04 0.00

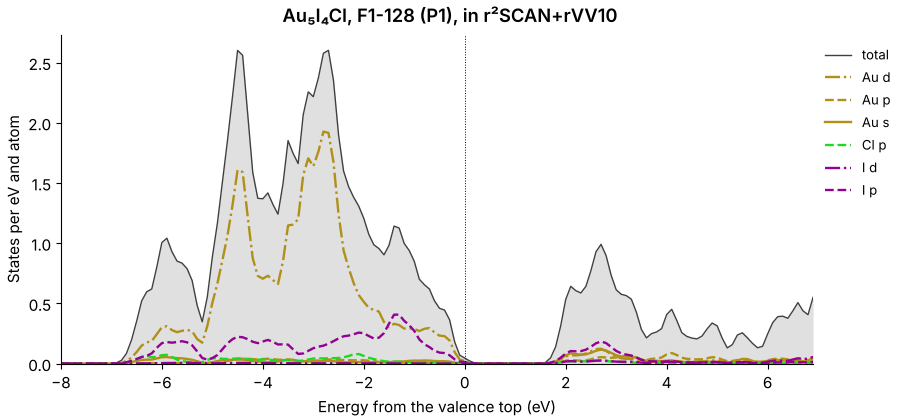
Density of states of F1-128, smeared by 0.1 eV. The gap on the k-mesh is 1.78 eV. The valence top has most weight on Au d, and the conduction bottom on I p. No bands along a path were calculated for this cell of 40 atoms.

F1-219, an ordering of polymorph F1, has 40 atoms in the cell that was calculated.
Its relaxation, from the learned potential's structure, with the volume in Å³/atom, the pressure in GPa, the largest force in eV/Å and the energy in meV/atom above the last step's:
30.222 +1.98 1.518 +34.64
30.830 +1.58 1.508 +33.80
30.895 +1.03 0.698 +6.12
30.950 +0.20 0.300 +1.24
30.999 -0.09 0.417 +0.90
31.062 -0.11 0.206 +0.47
31.074 0.00 0.199 +0.87
31.053 0.00 0.065 +0.15
31.047 0.00 0.211 +0.41
31.032 -0.02 0.053 +0.09
31.038 -0.02 0.149 +0.18
31.066 -0.02 0.062 +0.04
31.072 -0.01 0.117 +0.09
31.058 -0.03 0.024 0.00
Relaxed:
P1; a 9.499, b 9.500, c 14.406, α 82.7, β 74.5, γ 89.8
Au 0.056 0.400 0.246
Au 0.955 0.097 0.253
Au 0.952 0.103 0.753
Au 0.651 0.202 0.754
Au 0.651 0.200 0.249
Au 0.553 0.901 0.246
Au 0.550 0.903 0.755
Au 0.253 0.005 0.754
Au 0.245 0.002 0.252
Au 0.150 0.703 0.246
Au 0.147 0.697 0.754
Au 0.849 0.802 0.758
Au 0.858 0.798 0.246
Au 0.757 0.498 0.247
Au 0.746 0.497 0.755
Au 0.447 0.599 0.756
Au 0.453 0.602 0.246
Au 0.351 0.303 0.246
Au 0.349 0.299 0.754
Au 0.048 0.397 0.750
I 0.846 0.926 0.911
I 0.061 0.278 0.593
I 0.268 0.385 0.088
I 0.648 0.822 0.400
I 0.430 0.725 0.910
I 0.667 0.081 0.599
I 0.870 0.171 0.097
I 0.238 0.630 0.401
I 0.035 0.512 0.907
I 0.260 0.882 0.601
I 0.452 0.985 0.095
I 0.842 0.412 0.404
I 0.859 0.679 0.603
I 0.433 0.218 0.403
I 0.459 0.478 0.600
I 0.669 0.580 0.092
Cl 0.045 0.023 0.391
Cl 0.640 0.323 0.891
Cl 0.059 0.774 0.108
Cl 0.250 0.125 0.891
Au has 2 I/Cl at 2.39–2.64 Å.
By those neighbours, the Au polyhedra share corners with one another and form chains. All the bonds between cations and anions together form chains.

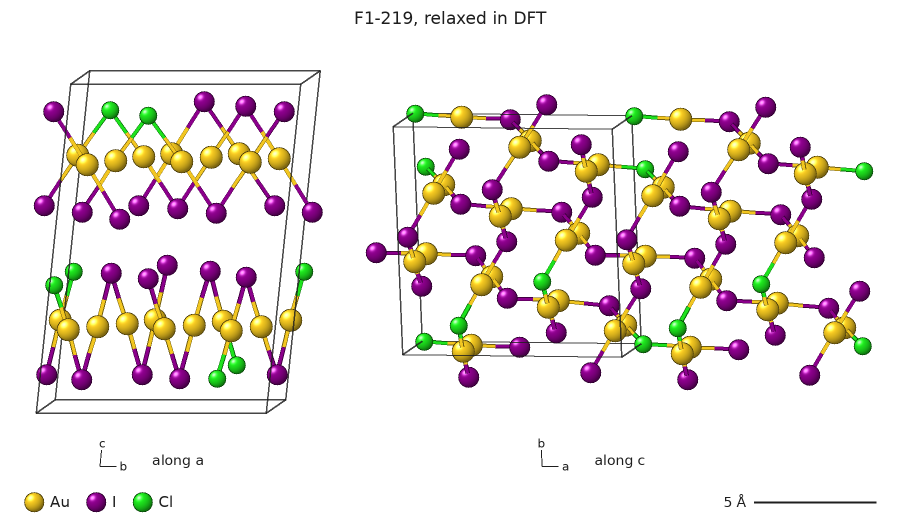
F1-219, relaxed in DFT, seen along a (left) and along c (right), with its conventional cell outlined.

Volume 31.06 Å³/atom. Energy +1.4 meV/atom above DFT's lowest, where the learned potential had +1.3 above its own lowest of these.
On the final k-mesh, 3×3×2, the largest force is 0.028 eV/Å.
The gap is 1.77 eV, and the smallest direct one 1.93 eV.
The valence top lies at k = (0.000, 0.000, 0.000) in the calculated cell's axes, and is, by the weights at the k-mesh's own edge, 56% Au d, 38% I p and 3% Cl p. Its inverse masses along x, y and z are 2.06, 2.51 and 0.43 per electron mass.
The conduction bottom lies at k = (0.333, 0.000, 0.000) in the calculated cell's axes, and is, by the weights at the k-mesh's own edge, 28% I p, 25% Au s, 24% Au d, 6% I d and 6% Au p. Its inverse masses along x, y and z are 1.09, 1.42 and 2.22 per electron mass.
The relaxation and the bands in r²SCAN+rVV10 took 17851 s on 16 CPU cores (Intel(R) Xeon(R) Processor).
In our DFT code, on that code's own k-mesh, r²SCAN without rVV10 gives a gap of 1.73 eV and the hybrid with 16.3% exact exchange 2.71 eV. That share is 1/ε∞, with ε∞ = 6.12 from r²SCAN's linear response for F1-1, since this one's own ε∞ wasn't calculated. Adding the shift gives 2.74 eV.
The bands nearest the valence top, in eV from it:
Γ: -0.95 -0.90 -0.80 -0.80 -0.79 -0.75 -0.02 0.00 1.93 2.02 2.06 2.13 2.15 2.23 2.33 2.35
X: -0.91 -0.89 -0.65 -0.62 -0.50 -0.48 -0.43 -0.40 1.89 2.09 2.12 2.28 2.29 2.36 2.40 2.46
Y: -0.90 -0.84 -0.64 -0.62 -0.52 -0.48 -0.45 -0.39 1.72 1.83 1.94 2.14 2.32 2.40 2.50 2.51
Z: -0.91 -0.87 -0.82 -0.79 -0.76 -0.74 -0.06 -0.04 1.95 2.03 2.09 2.13 2.21 2.29 2.33 2.39
R_2: -0.81 -0.80 -0.75 -0.72 -0.69 -0.69 -0.25 -0.23 2.10 2.13 2.16 2.18 2.26 2.27 2.32 2.34
T_2: -0.97 -0.92 -0.62 -0.60 -0.53 -0.49 -0.47 -0.38 1.99 2.09 2.16 2.18 2.24 2.40 2.44 2.45
U_2: -0.95 -0.91 -0.61 -0.58 -0.54 -0.51 -0.47 -0.41 1.72 1.81 1.94 2.23 2.32 2.38 2.46 2.57
V_2: -0.82 -0.79 -0.76 -0.73 -0.70 -0.65 -0.25 -0.22 2.17 2.20 2.24 2.33 2.39 2.41 2.45 2.46
0.2 of the way from Γ to X: -0.97 -0.91 -0.86 -0.84 -0.72 -0.60 -0.06 -0.04 1.94 1.99 2.08 2.11 2.19 2.26 2.30 2.37
0.4 of the way from Γ to X: -1.02 -0.92 -0.83 -0.80 -0.68 -0.43 -0.19 -0.12 1.95 1.98 2.09 2.14 2.23 2.28 2.34 2.40
0.6 of the way from Γ to X: -0.99 -0.88 -0.78 -0.74 -0.64 -0.36 -0.34 -0.22 1.92 2.01 2.10 2.19 2.27 2.32 2.39 2.45
0.8 of the way from Γ to X: -1.01 -0.81 -0.69 -0.66 -0.57 -0.50 -0.37 -0.31 1.90 2.07 2.10 2.24 2.30 2.37 2.41 2.44
0.2 of the way from Y to Γ: -0.98 -0.78 -0.68 -0.65 -0.59 -0.51 -0.38 -0.31 1.74 1.85 1.96 2.15 2.21 2.40 2.47 2.55
0.4 of the way from Y to Γ: -1.01 -0.90 -0.77 -0.72 -0.66 -0.36 -0.33 -0.22 1.79 1.91 1.98 2.11 2.19 2.29 2.42 2.48
0.6 of the way from Y to Γ: -1.02 -0.96 -0.83 -0.79 -0.70 -0.41 -0.20 -0.12 1.87 1.96 2.01 2.11 2.18 2.25 2.33 2.43
0.8 of the way from Y to Γ: -0.94 -0.90 -0.89 -0.85 -0.73 -0.58 -0.07 -0.03 1.94 1.98 2.04 2.13 2.16 2.25 2.31 2.37
0.2 of the way from Γ to Z: -0.95 -0.90 -0.80 -0.80 -0.78 -0.75 -0.03 0.00 1.94 2.02 2.06 2.13 2.16 2.23 2.32 2.33
0.4 of the way from Γ to Z: -0.94 -0.90 -0.81 -0.80 -0.78 -0.75 -0.04 -0.01 1.95 2.01 2.07 2.13 2.18 2.23 2.29 2.33
0.6 of the way from Γ to Z: -0.94 -0.89 -0.81 -0.79 -0.77 -0.74 -0.05 -0.03 1.96 2.01 2.08 2.14 2.20 2.24 2.28 2.34
0.8 of the way from Γ to Z: -0.92 -0.88 -0.82 -0.79 -0.77 -0.74 -0.06 -0.04 1.95 2.02 2.09 2.14 2.21 2.29 2.30 2.35
0.2 of the way from R_2 to Γ: -0.88 -0.81 -0.74 -0.69 -0.62 -0.55 -0.36 -0.26 1.94 2.06 2.10 2.13 2.27 2.37 2.42 2.46
0.4 of the way from R_2 to Γ: -0.93 -0.84 -0.67 -0.64 -0.59 -0.49 -0.38 -0.33 1.93 2.02 2.05 2.09 2.20 2.35 2.42 2.44
0.6 of the way from R_2 to Γ: -0.95 -0.93 -0.88 -0.70 -0.49 -0.47 -0.34 -0.20 1.96 2.00 2.04 2.13 2.16 2.29 2.38 2.45
0.8 of the way from R_2 to Γ: -1.01 -0.94 -0.88 -0.80 -0.63 -0.56 -0.11 -0.07 1.95 2.02 2.04 2.11 2.19 2.23 2.34 2.38
0.2 of the way from Γ to T_2: -0.95 -0.92 -0.88 -0.84 -0.73 -0.58 -0.07 -0.04 1.95 1.98 2.05 2.15 2.17 2.24 2.32 2.37
0.4 of the way from Γ to T_2: -1.01 -0.94 -0.86 -0.79 -0.69 -0.41 -0.20 -0.12 1.93 2.00 2.03 2.18 2.22 2.28 2.32 2.42
0.6 of the way from Γ to T_2: -1.00 -0.88 -0.82 -0.72 -0.66 -0.37 -0.32 -0.23 1.96 2.00 2.07 2.20 2.29 2.32 2.37 2.43
0.8 of the way from Γ to T_2: -1.03 -0.85 -0.67 -0.64 -0.60 -0.52 -0.38 -0.30 1.99 2.04 2.11 2.23 2.27 2.36 2.44 2.47
0.2 of the way from U_2 to Γ: -1.03 -0.81 -0.67 -0.64 -0.61 -0.49 -0.39 -0.33 1.75 1.84 1.94 2.21 2.25 2.42 2.48 2.55
0.4 of the way from U_2 to Γ: -0.97 -0.86 -0.78 -0.72 -0.64 -0.36 -0.34 -0.25 1.83 1.91 1.99 2.14 2.25 2.33 2.44 2.45
0.6 of the way from U_2 to Γ: -1.00 -0.90 -0.83 -0.79 -0.67 -0.44 -0.19 -0.13 1.91 1.95 2.05 2.11 2.22 2.26 2.36 2.41
0.8 of the way from U_2 to Γ: -0.96 -0.90 -0.85 -0.84 -0.71 -0.59 -0.06 -0.04 1.94 2.00 2.06 2.10 2.20 2.25 2.30 2.37
0.2 of the way from Γ to V_2: -1.00 -0.91 -0.88 -0.83 -0.66 -0.55 -0.12 -0.06 1.93 1.96 2.06 2.12 2.18 2.26 2.32 2.37
0.4 of the way from Γ to V_2: -0.98 -0.92 -0.86 -0.71 -0.52 -0.44 -0.35 -0.19 1.88 1.94 2.05 2.16 2.20 2.25 2.35 2.40
0.6 of the way from Γ to V_2: -0.88 -0.84 -0.68 -0.66 -0.60 -0.48 -0.37 -0.36 1.92 1.96 2.08 2.17 2.24 2.34 2.41 2.45
0.8 of the way from Γ to V_2: -0.83 -0.81 -0.76 -0.69 -0.62 -0.53 -0.34 -0.28 2.05 2.07 2.17 2.25 2.32 2.41 2.44 2.50
The density of states per eV and atom, smeared by 0.1 eV, against the energy in eV from the valence top. An orbital's share counts only what lies in the atoms' spheres. Energies with no states are left out. Columns: total, Au s, Au p, Au d, Cl p, I p, I d.
-6.8: 0.03 0.00 0.00 0.01 0.00 0.00 0.00
-6.6: 0.22 0.01 0.00 0.06 0.02 0.03 0.00
-6.4: 0.55 0.03 0.00 0.16 0.06 0.06 0.00
-6.2: 0.58 0.03 0.00 0.18 0.05 0.08 0.00
-6.0: 1.04 0.05 0.00 0.31 0.08 0.17 0.00
-5.8: 0.95 0.05 0.01 0.28 0.05 0.18 0.01
-5.6: 0.84 0.04 0.00 0.28 0.02 0.19 0.01
-5.4: 0.64 0.03 0.00 0.25 0.01 0.14 0.01
-5.2: 0.36 0.01 0.00 0.18 0.01 0.04 0.00
-5.0: 0.93 0.01 0.00 0.53 0.05 0.05 0.00
-4.8: 1.50 0.03 0.01 0.86 0.03 0.12 0.00
-4.6: 2.33 0.03 0.03 1.38 0.04 0.21 0.01
-4.4: 2.52 0.03 0.04 1.56 0.05 0.22 0.01
-4.2: 1.53 0.02 0.04 0.84 0.03 0.17 0.00
-4.0: 1.35 0.01 0.04 0.70 0.03 0.18 0.00
-3.8: 1.31 0.01 0.04 0.68 0.03 0.18 0.00
-3.6: 1.54 0.03 0.03 0.88 0.03 0.16 0.00
-3.4: 1.74 0.03 0.03 1.16 0.02 0.11 0.00
-3.2: 2.09 0.02 0.02 1.59 0.03 0.08 0.00
-3.0: 2.23 0.02 0.02 1.65 0.04 0.13 0.00
-2.8: 2.64 0.02 0.03 1.97 0.05 0.15 0.00
-2.6: 2.24 0.02 0.03 1.60 0.04 0.18 0.00
-2.4: 1.56 0.01 0.03 0.90 0.05 0.23 0.00
-2.2: 1.37 0.01 0.03 0.65 0.08 0.25 0.00
-2.0: 1.20 0.01 0.03 0.51 0.06 0.25 0.00
-1.8: 1.00 0.01 0.02 0.45 0.04 0.21 0.00
-1.6: 0.90 0.01 0.01 0.34 0.02 0.26 0.00
-1.4: 1.11 0.01 0.01 0.32 0.01 0.40 0.00
-1.2: 1.00 0.02 0.01 0.29 0.01 0.36 0.00
-1.0: 0.84 0.02 0.01 0.29 0.01 0.27 0.00
-0.8: 0.65 0.03 0.01 0.29 0.01 0.16 0.00
-0.6: 0.51 0.02 0.01 0.25 0.01 0.11 0.00
-0.4: 0.44 0.02 0.00 0.23 0.01 0.09 0.00
-0.2: 0.17 0.01 0.00 0.09 0.00 0.03 0.00
0.0: 0.04 0.00 0.00 0.02 0.00 0.01 0.00
1.6: 0.01 0.00 0.00 0.00 0.00 0.00 0.00
1.8: 0.16 0.02 0.01 0.02 0.01 0.03 0.01
2.0: 0.52 0.07 0.02 0.06 0.02 0.08 0.02
2.2: 0.60 0.08 0.03 0.07 0.02 0.10 0.02
2.4: 0.72 0.09 0.03 0.09 0.02 0.13 0.02
2.6: 0.92 0.10 0.05 0.12 0.02 0.17 0.02
2.8: 0.88 0.11 0.05 0.10 0.02 0.17 0.02
3.0: 0.62 0.07 0.06 0.05 0.01 0.10 0.02
3.2: 0.55 0.06 0.07 0.04 0.01 0.07 0.02
3.4: 0.38 0.04 0.05 0.03 0.01 0.05 0.01
3.6: 0.21 0.02 0.03 0.01 0.00 0.02 0.01
3.8: 0.26 0.02 0.04 0.01 0.00 0.02 0.01
4.0: 0.43 0.03 0.08 0.02 0.00 0.02 0.01
4.2: 0.34 0.02 0.07 0.02 0.00 0.02 0.01
4.4: 0.22 0.01 0.04 0.02 0.00 0.01 0.01
4.6: 0.21 0.01 0.04 0.02 0.00 0.01 0.01
4.8: 0.30 0.02 0.05 0.02 0.00 0.01 0.01
5.0: 0.31 0.01 0.05 0.03 0.00 0.01 0.01
5.2: 0.13 0.01 0.02 0.01 0.00 0.00 0.01
5.4: 0.23 0.02 0.03 0.02 0.00 0.01 0.01
5.6: 0.21 0.04 0.02 0.01 0.00 0.01 0.01
5.8: 0.13 0.01 0.02 0.01 0.00 0.00 0.01
6.0: 0.26 0.02 0.03 0.01 0.00 0.01 0.02
6.2: 0.39 0.03 0.04 0.02 0.00 0.01 0.03
6.4: 0.38 0.02 0.03 0.02 0.00 0.01 0.02
6.6: 0.49 0.02 0.04 0.02 0.00 0.01 0.04
6.8: 0.44 0.01 0.03 0.02 0.00 0.01 0.04
7.0: 0.78 0.02 0.06 0.03 0.00 0.02 0.08
7.2: 0.88 0.02 0.07 0.03 0.01 0.03 0.10
7.4: 0.90 0.02 0.07 0.03 0.01 0.03 0.10
7.6: 0.99 0.03 0.09 0.04 0.01 0.04 0.11
7.8: 0.80 0.03 0.07 0.03 0.01 0.03 0.08
8.0: 0.64 0.02 0.05 0.03 0.01 0.02 0.07
8.2: 0.77 0.02 0.06 0.03 0.01 0.03 0.09
8.4: 0.89 0.02 0.07 0.03 0.01 0.04 0.11
8.6: 0.89 0.02 0.07 0.04 0.01 0.04 0.11
8.8: 0.83 0.02 0.06 0.03 0.01 0.04 0.11
9.0: 0.81 0.02 0.06 0.03 0.01 0.04 0.11
9.2: 0.76 0.02 0.05 0.03 0.01 0.04 0.10

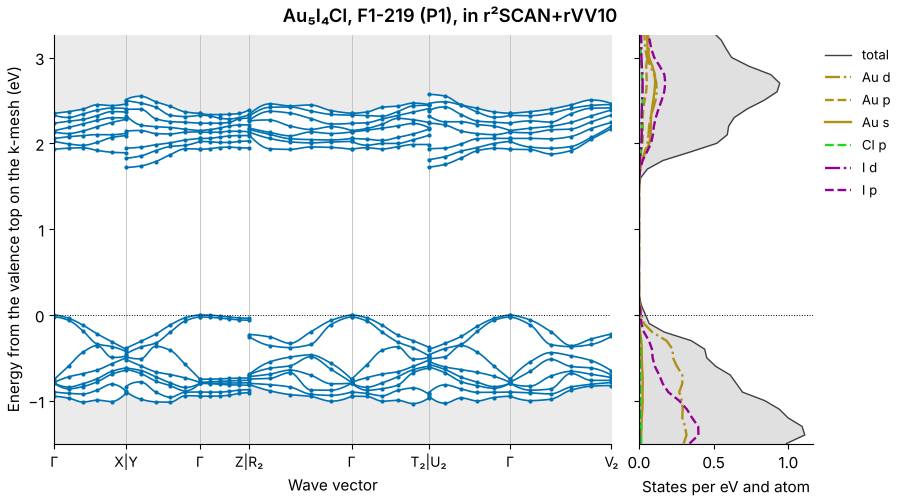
Bands and density of states of F1-219, in its cell of 40 atoms. The gap is 1.77 eV on the k-mesh, which misses an edge, and 1.72 eV along this path. On the mesh the valence top has most weight on Au d, and the conduction bottom on I p. Dots are calculated levels and lines join them in order of energy; only 16 bands round the valence top were kept, and any others lie in the grey areas.

F1-58, an ordering of polymorph F1, has 40 atoms in the cell that was calculated.
Its relaxation, from the learned potential's structure, with the volume in Å³/atom, the pressure in GPa, the largest force in eV/Å and the energy in meV/atom above the last step's:
30.222 +2.00 1.529 +37.18
30.830 +1.62 1.526 +36.48
30.858 +1.07 0.830 +7.63
30.909 +0.38 0.434 +1.69
30.949 -0.10 0.602 +2.12
30.995 -0.06 0.197 +0.45
31.073 -0.19 0.282 +0.98
31.048 0.00 0.174 +0.25
31.060 +0.04 0.260 +0.50
31.036 -0.04 0.122 +0.30
31.016 -0.03 0.229 +0.34
31.032 -0.03 0.067 +0.14
31.046 -0.01 0.087 +0.22
31.038 -0.02 0.055 +0.04
31.023 -0.05 0.060 +0.07
31.003 +0.04 0.017 0.00
31.069 -0.09 0.038 +0.01
31.037 -0.04 0.013 0.00
Relaxed:
P1; a 9.460, b 9.555, c 14.395, α 105.5, β 97.7, γ 90.3
Au 0.403 0.046 0.748
Au 0.102 0.952 0.754
Au 0.096 0.949 0.245
Au 0.199 0.650 0.247
Au 0.201 0.653 0.754
Au 0.905 0.544 0.757
Au 0.901 0.550 0.247
Au 0.002 0.251 0.246
Au 0.003 0.251 0.753
Au 0.703 0.153 0.756
Au 0.696 0.148 0.246
Au 0.793 0.849 0.250
Au 0.799 0.865 0.758
Au 0.499 0.759 0.749
Au 0.499 0.749 0.248
Au 0.600 0.448 0.245
Au 0.603 0.450 0.753
Au 0.300 0.357 0.751
Au 0.303 0.350 0.246
Au 0.402 0.050 0.245
I 0.031 0.043 0.598
I 0.906 0.843 0.092
I 0.284 0.060 0.399
I 0.384 0.257 0.902
I 0.816 0.645 0.610
I 0.723 0.429 0.089
I 0.082 0.666 0.405
I 0.172 0.861 0.909
I 0.617 0.232 0.599
I 0.878 0.261 0.400
I 0.316 0.641 0.090
I 0.678 0.859 0.408
I 0.225 0.447 0.595
I 0.121 0.237 0.089
I 0.483 0.467 0.404
I 0.586 0.675 0.902
Cl 0.521 0.045 0.107
Cl 0.979 0.448 0.892
Cl 0.421 0.846 0.610
Cl 0.783 0.069 0.895
Au has 2 I/Cl at 2.39–2.64 Å.
By those neighbours, the Au polyhedra share corners with one another and form chains. All the bonds between cations and anions together form chains.

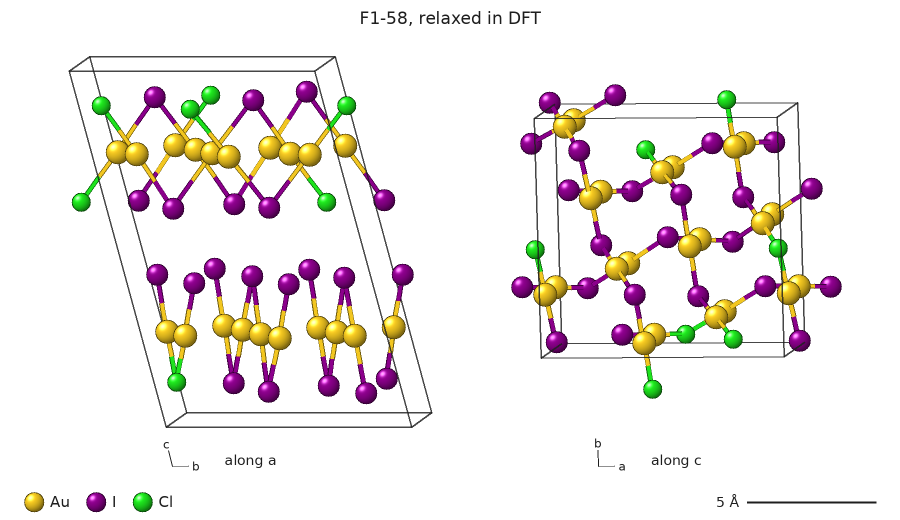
F1-58, relaxed in DFT, seen along a (left) and along c (right), with its conventional cell outlined.

Volume 31.04 Å³/atom. Energy +0.8 meV/atom above DFT's lowest, where the learned potential had +0.7 above its own lowest of these.
On the final k-mesh, 3×3×2, the largest force is 0.011 eV/Å.
The gap is 1.74 eV, and the smallest direct one 1.91 eV.
The valence top lies at k = (0.000, 0.000, 0.000) in the calculated cell's axes, and is, by the weights at the k-mesh's own edge, 55% Au d and 40% I p. Its inverse masses along x, y and z are 2.06, 2.85 and 0.39 per electron mass.
The conduction bottom lies at k = (0.000, 0.333, 0.500) in the calculated cell's axes, and is, by the weights at the k-mesh's own edge, 30% I p, 24% Au s, 23% Au d, 6% I d and 6% Au p. Its inverse masses along x, y and z are 1.34, 0.96 and 1.91 per electron mass.
The relaxation and the bands in r²SCAN+rVV10 took 22003 s on 16 CPU cores (Intel(R) Xeon(R) Processor @ 2.80GHz).
In our DFT code, on that code's own k-mesh, r²SCAN without rVV10 gives a gap of 1.71 eV and the hybrid with 16.3% exact exchange 2.68 eV. That share is 1/ε∞, with ε∞ = 6.12 from r²SCAN's linear response for F1-1, since this one's own ε∞ wasn't calculated. Adding the shift gives 2.71 eV.
The density of states per eV and atom, smeared by 0.1 eV, against the energy in eV from the valence top. An orbital's share counts only what lies in the atoms' spheres. Energies with no states are left out. Columns: total, Au s, Au p, Au d, I p, I d, Cl p.
-6.8: 0.07 0.01 0.00 0.02 0.01 0.00 0.01
-6.6: 0.30 0.02 0.00 0.08 0.03 0.00 0.03
-6.4: 0.61 0.03 0.00 0.18 0.06 0.00 0.07
-6.2: 0.73 0.04 0.00 0.22 0.11 0.00 0.06
-6.0: 1.01 0.05 0.00 0.31 0.17 0.00 0.07
-5.8: 0.80 0.04 0.00 0.25 0.16 0.00 0.03
-5.6: 0.79 0.04 0.00 0.27 0.18 0.01 0.01
-5.4: 0.58 0.03 0.00 0.23 0.13 0.00 0.01
-5.2: 0.56 0.01 0.00 0.30 0.05 0.00 0.03
-5.0: 1.03 0.02 0.01 0.58 0.06 0.00 0.05
-4.8: 1.67 0.03 0.02 0.95 0.15 0.00 0.04
-4.6: 2.47 0.03 0.03 1.50 0.22 0.01 0.04
-4.4: 2.23 0.03 0.04 1.35 0.21 0.01 0.04
-4.2: 1.46 0.02 0.04 0.79 0.17 0.00 0.03
-4.0: 1.43 0.01 0.04 0.73 0.20 0.00 0.04
-3.8: 1.26 0.02 0.03 0.68 0.16 0.00 0.03
-3.6: 1.65 0.03 0.03 1.01 0.15 0.00 0.02
-3.4: 1.77 0.03 0.02 1.22 0.11 0.00 0.02
-3.2: 2.22 0.02 0.02 1.67 0.10 0.00 0.03
-3.0: 2.29 0.02 0.02 1.69 0.13 0.00 0.04
-2.8: 2.57 0.02 0.03 1.91 0.15 0.00 0.04
-2.6: 2.09 0.02 0.03 1.44 0.19 0.00 0.05
-2.4: 1.53 0.01 0.03 0.86 0.23 0.00 0.06
-2.2: 1.27 0.01 0.03 0.58 0.25 0.00 0.07
-2.0: 1.20 0.01 0.03 0.51 0.26 0.00 0.06
-1.8: 0.94 0.01 0.02 0.43 0.20 0.00 0.03
-1.6: 0.92 0.01 0.01 0.31 0.29 0.00 0.02
-1.4: 1.15 0.02 0.01 0.32 0.42 0.00 0.02
-1.2: 0.99 0.02 0.01 0.30 0.34 0.00 0.01
-1.0: 0.75 0.02 0.01 0.27 0.22 0.00 0.01
-0.8: 0.63 0.03 0.01 0.28 0.15 0.00 0.01
-0.6: 0.50 0.02 0.00 0.25 0.10 0.00 0.01
-0.4: 0.41 0.02 0.00 0.21 0.08 0.00 0.01
-0.2: 0.11 0.00 0.00 0.06 0.02 0.00 0.00
0.0: 0.03 0.00 0.00 0.01 0.01 0.00 0.00
1.6: 0.02 0.00 0.00 0.00 0.00 0.00 0.00
1.8: 0.24 0.03 0.01 0.03 0.04 0.01 0.01
2.0: 0.60 0.08 0.03 0.07 0.09 0.02 0.02
2.2: 0.59 0.08 0.03 0.07 0.10 0.02 0.02
2.4: 0.73 0.09 0.03 0.10 0.13 0.02 0.02
2.6: 0.92 0.11 0.05 0.12 0.17 0.02 0.02
2.8: 0.85 0.11 0.05 0.10 0.16 0.02 0.02
3.0: 0.58 0.06 0.06 0.05 0.09 0.02 0.01
3.2: 0.55 0.06 0.06 0.04 0.07 0.02 0.01
3.4: 0.36 0.04 0.04 0.03 0.04 0.01 0.01
3.6: 0.22 0.02 0.03 0.01 0.02 0.01 0.00
3.8: 0.26 0.02 0.04 0.02 0.02 0.01 0.00
4.0: 0.46 0.03 0.09 0.03 0.02 0.02 0.00
4.2: 0.28 0.01 0.06 0.02 0.01 0.01 0.00
4.4: 0.23 0.01 0.04 0.02 0.01 0.01 0.00
4.6: 0.21 0.01 0.03 0.02 0.01 0.01 0.00
4.8: 0.33 0.02 0.05 0.03 0.01 0.01 0.00
5.0: 0.23 0.01 0.04 0.02 0.01 0.01 0.00
5.2: 0.15 0.01 0.02 0.01 0.01 0.01 0.00
5.4: 0.26 0.04 0.03 0.02 0.01 0.01 0.00
5.6: 0.18 0.03 0.02 0.01 0.01 0.01 0.00
5.8: 0.13 0.01 0.01 0.01 0.00 0.01 0.00
6.0: 0.30 0.03 0.03 0.02 0.01 0.02 0.00
6.2: 0.40 0.03 0.04 0.02 0.01 0.02 0.00
6.4: 0.38 0.02 0.03 0.02 0.01 0.03 0.00
6.6: 0.49 0.02 0.04 0.02 0.01 0.04 0.00
6.8: 0.48 0.01 0.04 0.02 0.01 0.05 0.00

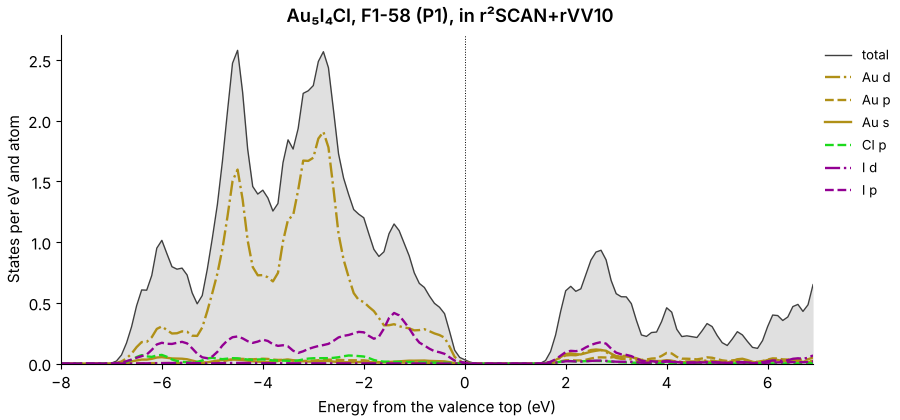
Density of states of F1-58, smeared by 0.1 eV. The gap on the k-mesh is 1.74 eV. The valence top has most weight on Au d, and the conduction bottom on I p. No bands along a path were calculated for this cell of 40 atoms.

F1-SQS, a special quasirandom structure of polymorph F1, has 40 atoms in the cell that was calculated.
Its relaxation, from the learned potential's structure, with the volume in Å³/atom, the pressure in GPa, the largest force in eV/Å and the energy in meV/atom above the last step's:
30.129 +1.31 0.332 +3.57
30.736 +0.94 0.324 +2.57
30.845 +0.39 0.117 +0.44
30.999 0.00 0.008 0.00
Relaxed:
P1; a 9.480, b 9.532, c 14.367, α 82.3, β 74.6, γ 89.6
Au 0.047 0.401 0.254
Au 0.953 0.099 0.256
Au 0.956 0.106 0.744
Au 0.653 0.200 0.744
Au 0.648 0.201 0.253
Au 0.548 0.903 0.251
Au 0.559 0.911 0.742
Au 0.254 0.007 0.754
Au 0.252 0.000 0.254
Au 0.150 0.700 0.253
Au 0.155 0.704 0.745
Au 0.857 0.806 0.745
Au 0.851 0.801 0.253
Au 0.748 0.501 0.252
Au 0.752 0.498 0.745
Au 0.453 0.598 0.744
Au 0.454 0.599 0.251
Au 0.353 0.300 0.253
Au 0.347 0.293 0.754
Au 0.052 0.396 0.743
I 0.045 0.027 0.412
I 0.853 0.927 0.900
I 0.263 0.381 0.099
I 0.638 0.830 0.407
I 0.443 0.730 0.894
I 0.862 0.180 0.100
I 0.239 0.609 0.408
I 0.045 0.513 0.897
I 0.273 0.897 0.596
I 0.459 0.981 0.093
I 0.829 0.411 0.410
I 0.631 0.317 0.900
I 0.865 0.682 0.592
I 0.065 0.783 0.095
I 0.455 0.464 0.595
I 0.667 0.585 0.092
Cl 0.052 0.279 0.605
Cl 0.668 0.083 0.605
Cl 0.445 0.223 0.390
Cl 0.244 0.123 0.894
Au has 2 I/Cl at 2.39–2.64 Å.
By those neighbours, the Au polyhedra share corners with one another and form chains. All the bonds between cations and anions together form chains.

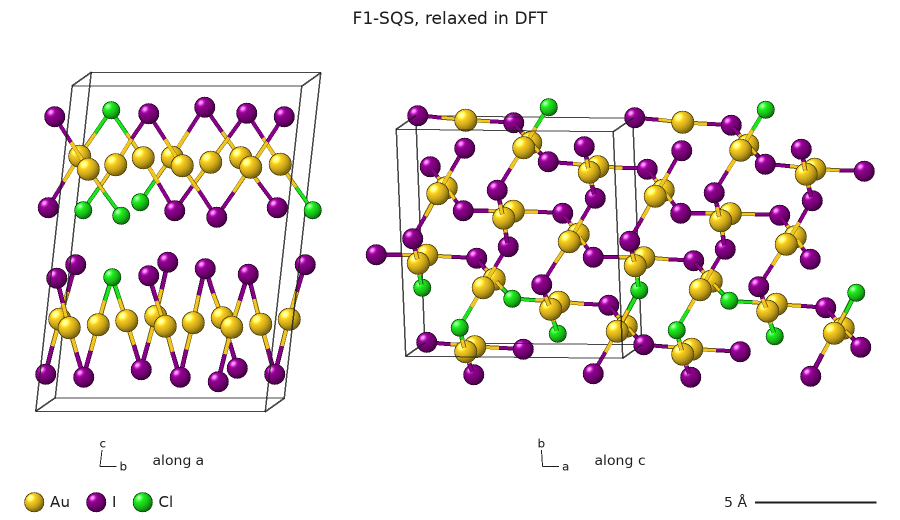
F1-SQS, relaxed in DFT, seen along a (left) and along c (right), with its conventional cell outlined.

Volume 31.00 Å³/atom. Energy +0.7 meV/atom above DFT's lowest, where the learned potential had +0.5 above its own lowest of these.
On the final k-mesh, 3×3×2, the largest force is 0.013 eV/Å.
The gap is 1.74 eV, and the smallest direct one 1.86 eV.
The valence top lies at k = (0.000, 0.000, 0.000) in the calculated cell's axes, and is, by the weights at the k-mesh's own edge, 55% Au d and 40% I p. Its inverse masses along x, y and z are 2.80, 2.11 and 0.39 per electron mass.
The conduction bottom lies at k = (0.000, 0.333, 0.500) in the calculated cell's axes, and is, by the weights at the k-mesh's own edge, 29% I p, 26% Au s, 22% Au d, 6% I d and 6% Au p. Its inverse masses along x, y and z are 1.21, 1.08 and 1.51 per electron mass.
The relaxation and the bands in r²SCAN+rVV10 took 3751 s on 16 CPU cores (AMD EPYC).
In our DFT code, on that code's own k-mesh, r²SCAN without rVV10 gives a gap of 1.71 eV and the hybrid with 16.3% exact exchange 2.69 eV. That share is 1/ε∞, with ε∞ = 6.12 from r²SCAN's linear response for F1-1. Adding the shift gives 2.72 eV.
The density of states per eV and atom, smeared by 0.1 eV, against the energy in eV from the valence top. An orbital's share counts only what lies in the atoms' spheres. Energies with no states are left out. Columns: total, Cl p, I p, I d, Au s, Au p, Au d.
-7.0: 0.01 0.00 0.00 0.00 0.00 0.00 0.00
-6.8: 0.09 0.01 0.01 0.00 0.01 0.00 0.02
-6.6: 0.33 0.03 0.03 0.00 0.02 0.00 0.09
-6.4: 0.58 0.06 0.06 0.00 0.03 0.00 0.17
-6.2: 0.65 0.05 0.10 0.00 0.04 0.00 0.19
-6.0: 1.05 0.07 0.18 0.00 0.05 0.00 0.31
-5.8: 0.90 0.04 0.18 0.01 0.05 0.00 0.28
-5.6: 0.79 0.02 0.18 0.01 0.04 0.00 0.27
-5.4: 0.53 0.01 0.11 0.00 0.02 0.00 0.21
-5.2: 0.57 0.03 0.05 0.00 0.01 0.00 0.31
-5.0: 1.02 0.05 0.06 0.00 0.02 0.01 0.58
-4.8: 1.73 0.03 0.16 0.00 0.03 0.02 0.99
-4.6: 2.47 0.04 0.22 0.01 0.03 0.03 1.50
-4.4: 2.22 0.04 0.20 0.01 0.03 0.04 1.34
-4.2: 1.40 0.03 0.16 0.00 0.02 0.03 0.76
-4.0: 1.47 0.04 0.21 0.00 0.01 0.04 0.75
-3.8: 1.26 0.03 0.16 0.00 0.02 0.03 0.68
-3.6: 1.67 0.03 0.15 0.00 0.03 0.03 1.02
-3.4: 1.79 0.02 0.10 0.00 0.03 0.02 1.24
-3.2: 2.18 0.03 0.10 0.00 0.02 0.02 1.64
-3.0: 2.39 0.05 0.15 0.00 0.02 0.03 1.75
-2.8: 2.54 0.05 0.15 0.00 0.02 0.03 1.89
-2.6: 2.00 0.04 0.18 0.00 0.02 0.03 1.38
-2.4: 1.56 0.07 0.23 0.00 0.01 0.03 0.87
-2.2: 1.28 0.07 0.25 0.00 0.01 0.03 0.59
-2.0: 1.14 0.05 0.24 0.00 0.01 0.03 0.49
-1.8: 0.92 0.03 0.20 0.00 0.01 0.02 0.43
-1.6: 0.96 0.02 0.31 0.00 0.01 0.01 0.32
-1.4: 1.16 0.02 0.42 0.00 0.02 0.01 0.33
-1.2: 0.96 0.01 0.33 0.00 0.02 0.01 0.29
-1.0: 0.74 0.01 0.22 0.00 0.02 0.01 0.28
-0.8: 0.64 0.01 0.15 0.00 0.03 0.01 0.29
-0.6: 0.49 0.01 0.10 0.00 0.02 0.00 0.24
-0.4: 0.39 0.01 0.08 0.00 0.02 0.00 0.21
-0.2: 0.11 0.00 0.02 0.00 0.00 0.00 0.05
0.0: 0.03 0.00 0.01 0.00 0.00 0.00 0.01
1.6: 0.03 0.00 0.00 0.00 0.00 0.00 0.00
1.8: 0.26 0.01 0.04 0.01 0.03 0.01 0.03
2.0: 0.58 0.02 0.09 0.02 0.08 0.03 0.06
2.2: 0.59 0.02 0.10 0.02 0.08 0.03 0.07
2.4: 0.76 0.02 0.14 0.02 0.09 0.03 0.10
2.6: 0.95 0.02 0.18 0.03 0.11 0.05 0.12
2.8: 0.82 0.02 0.16 0.02 0.10 0.05 0.09
3.0: 0.58 0.01 0.09 0.02 0.06 0.06 0.05
3.2: 0.53 0.01 0.07 0.02 0.06 0.06 0.04
3.4: 0.33 0.01 0.04 0.01 0.04 0.04 0.02
3.6: 0.22 0.00 0.02 0.01 0.02 0.03 0.01
3.8: 0.29 0.00 0.02 0.01 0.02 0.05 0.02
4.0: 0.42 0.00 0.02 0.01 0.02 0.08 0.02
4.2: 0.30 0.00 0.01 0.01 0.01 0.06 0.02
4.4: 0.21 0.00 0.01 0.01 0.01 0.04 0.02
4.6: 0.22 0.00 0.01 0.01 0.01 0.04 0.02
4.8: 0.33 0.00 0.01 0.01 0.02 0.05 0.03
5.0: 0.25 0.00 0.01 0.01 0.01 0.04 0.02
5.2: 0.14 0.00 0.00 0.01 0.01 0.02 0.01
5.4: 0.26 0.00 0.01 0.01 0.04 0.03 0.02
5.6: 0.19 0.00 0.01 0.01 0.03 0.02 0.01
5.8: 0.14 0.00 0.00 0.01 0.01 0.02 0.01
6.0: 0.30 0.00 0.01 0.02 0.03 0.03 0.02
6.2: 0.38 0.00 0.01 0.02 0.03 0.04 0.02
6.4: 0.39 0.00 0.01 0.03 0.02 0.03 0.02
6.6: 0.48 0.00 0.01 0.04 0.02 0.04 0.02
6.8: 0.46 0.00 0.01 0.04 0.01 0.03 0.02

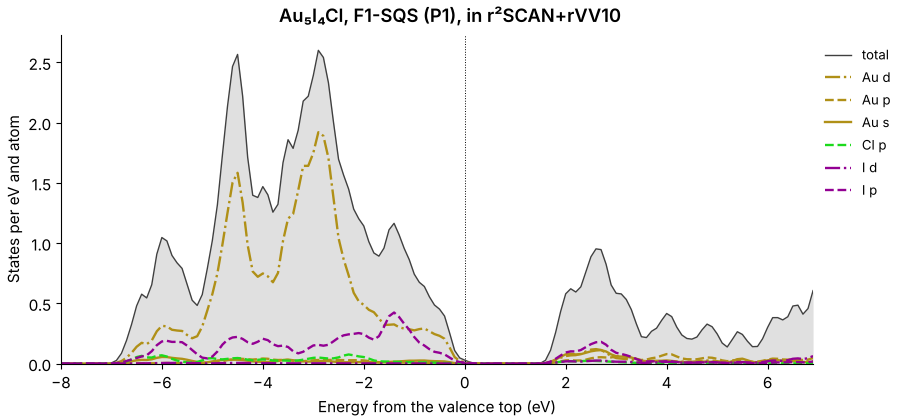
Density of states of F1-SQS, smeared by 0.1 eV. The gap on the k-mesh is 1.74 eV. The valence top has most weight on Au d, and the conduction bottom on I p. No bands along a path were calculated for this cell of 40 atoms.

F2-1, one ordering of polymorph F2, has 20 atoms in the cell that was calculated.
Its relaxation, from the learned potential's structure, with the volume in Å³/atom, the pressure in GPa, the largest force in eV/Å and the energy in meV/atom above the last step's:
30.263 +1.34 0.342 +4.34
30.873 +0.96 0.333 +3.42
30.980 +0.20 0.051 +0.18
31.116 +0.01 0.006 0.00
Relaxed:
C2/m; a 23.016, b 5.822, c 9.298, α 90.0, β 92.6, γ 90.0
Au 8j 0.150 0.746 0.198
Au 8j 0.450 0.750 0.601
Au 4e 0.250 0.750 0.000
I 4i 0.091 0.000 0.014
I 4i 0.380 0.500 0.431
I 4i 0.016 0.500 0.778
I 4i 0.197 0.500 0.796
Cl 4i 0.204 0.500 0.363
Au has 2 I/Cl at 2.40–2.64 Å.
By those neighbours, the Au polyhedra share corners with one another and form chains. All the bonds between cations and anions together form chains.

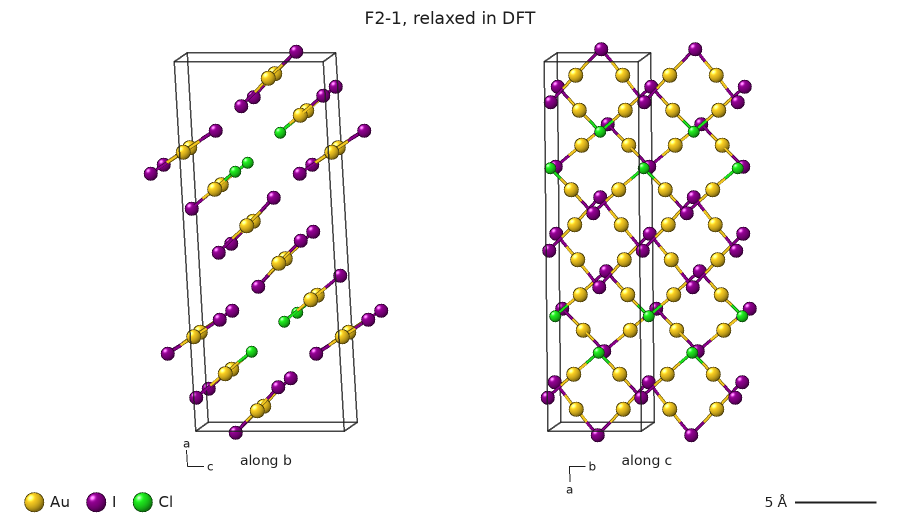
F2-1, relaxed in DFT, seen along b (left) and along c (right), with its conventional cell outlined.

Volume 31.12 Å³/atom. Energy +1.2 meV/atom above DFT's lowest, where the learned potential had +2.3 above its own lowest of these.
On the final k-mesh, 4×3×2, the largest force is 0.022 eV/Å.
The gap is 1.46 eV, and the smallest direct one 1.97 eV.
The valence top lies at M_2, and is, by the weights at the k-mesh's own edge, 56% Au d, 37% I p and 4% Cl p. Its inverse masses along x, y and z are 1.57, 3.87 and 1.53 per electron mass.
The conduction bottom lies at V_2, and is, by the weights at the k-mesh's own edge, 28% I p, 25% Au d, 24% Au s, 6% I d and 5% Cl p. Its inverse masses along x, y and z are 0.74, 1.78 and 1.18 per electron mass.
The relaxation and the bands in r²SCAN+rVV10 took 1760 s on 16 CPU cores (AMD EPYC).
In our DFT code, on that code's own k-mesh, r²SCAN without rVV10 gives a gap of 1.60 eV and the hybrid with 16.3% exact exchange 2.56 eV. That share is 1/ε∞, with ε∞ = 6.12 from r²SCAN's linear response for F1-1, since this one's own ε∞ wasn't calculated. Adding the shift gives 2.42 eV.
The bands nearest the valence top, in eV from it:
Γ: -1.26 -0.98 -0.95 -0.95 -0.85 -0.49 -0.47 -0.38 1.87 2.01 2.24 2.46 2.50 2.58 2.68 2.81
C: -1.43 -1.36 -1.33 -1.12 -1.11 -0.90 -0.87 -0.43 1.60 1.61 1.69 1.82 2.22 2.40 2.54 2.69
C_2: -1.43 -1.36 -1.33 -1.12 -1.11 -0.90 -0.87 -0.43 1.60 1.61 1.69 1.82 2.22 2.40 2.54 2.69
Y_2: -1.17 -1.17 -1.07 -0.66 -0.53 -0.47 -0.42 -0.39 1.89 2.10 2.23 2.29 2.35 2.51 2.70 2.84
M_2: -0.95 -0.89 -0.82 -0.80 -0.79 -0.77 -0.69 0.07 2.05 2.19 2.36 2.54 2.77 2.80 2.82 2.90
D: -1.52 -1.40 -1.38 -1.28 -1.19 -1.00 -0.96 -0.84 1.76 1.94 2.02 2.28 2.41 2.50 2.67 2.74
D_2: -1.52 -1.40 -1.38 -1.28 -1.19 -1.00 -0.96 -0.84 1.76 1.94 2.02 2.28 2.41 2.50 2.67 2.74
A: -1.21 -1.02 -0.99 -0.92 -0.66 -0.46 -0.32 -0.24 2.20 2.32 2.51 2.52 2.65 2.73 2.73 2.82
L_2: -1.55 -1.44 -1.36 -1.31 -1.10 -1.09 -0.91 -0.85 1.76 1.90 2.14 2.33 2.41 2.47 2.68 2.69
V_2: -1.48 -1.36 -1.22 -1.19 -1.05 -1.00 -0.63 -0.59 1.53 1.54 1.85 1.95 2.08 2.29 2.53 2.70
0.5 of the way from Γ to C: -1.47 -1.35 -1.31 -0.95 -0.94 -0.92 -0.90 -0.58 1.72 1.74 1.97 2.17 2.44 2.52 2.54 2.61
0.5 of the way from C_2 to Y_2: -1.40 -1.32 -1.23 -1.12 -1.11 -0.75 -0.73 -0.40 1.56 1.99 2.01 2.20 2.36 2.48 2.48 2.52
0.5 of the way from Y_2 to Γ: -1.15 -1.13 -1.10 -0.73 -0.65 -0.52 -0.46 -0.39 1.95 2.00 2.26 2.31 2.36 2.64 2.78 2.95
0.5 of the way from Γ to M_2: -1.25 -0.98 -0.95 -0.82 -0.66 -0.59 -0.45 -0.15 2.01 2.09 2.42 2.48 2.56 2.59 2.75 2.88
0.5 of the way from M_2 to D: -1.43 -1.42 -1.13 -1.05 -0.94 -0.91 -0.83 -0.54 1.82 1.86 2.13 2.22 2.40 2.56 2.68 2.73
0.5 of the way from D_2 to A: -1.53 -1.48 -1.38 -1.19 -1.02 -0.77 -0.69 -0.61 1.92 1.94 2.02 2.16 2.50 2.64 2.70 3.01
0.5 of the way from A to Γ: -1.22 -1.07 -1.05 -0.76 -0.66 -0.58 -0.40 -0.28 2.07 2.19 2.39 2.41 2.45 2.60 2.90 2.91
0.5 of the way from L_2 to Γ: -1.53 -1.44 -1.36 -1.16 -1.04 -0.77 -0.65 -0.54 1.79 1.81 1.95 2.38 2.56 2.60 2.64 2.72
0.5 of the way from Γ to V_2: -1.47 -1.35 -1.27 -1.04 -0.97 -0.83 -0.79 -0.61 1.68 1.77 2.04 2.21 2.40 2.45 2.56 2.58
The density of states per eV and atom, smeared by 0.1 eV, against the energy in eV from the valence top. An orbital's share counts only what lies in the atoms' spheres. Energies with no states are left out. Columns: total, Cl p, I p, I d, Au s, Au p, Au d.
-7.0: 0.04 0.00 0.01 0.00 0.00 0.00 0.01
-6.8: 0.17 0.01 0.02 0.00 0.01 0.00 0.05
-6.6: 0.41 0.04 0.05 0.00 0.03 0.00 0.12
-6.4: 0.50 0.03 0.07 0.00 0.03 0.00 0.16
-6.2: 0.87 0.05 0.14 0.00 0.05 0.01 0.27
-6.0: 0.91 0.08 0.13 0.00 0.05 0.00 0.28
-5.8: 0.63 0.04 0.12 0.00 0.03 0.00 0.18
-5.6: 0.70 0.01 0.16 0.01 0.03 0.01 0.24
-5.4: 0.71 0.01 0.13 0.01 0.03 0.00 0.31
-5.2: 0.83 0.03 0.06 0.00 0.02 0.00 0.47
-5.0: 1.49 0.05 0.09 0.00 0.02 0.01 0.90
-4.8: 2.23 0.05 0.16 0.00 0.03 0.02 1.42
-4.6: 2.18 0.03 0.19 0.00 0.03 0.03 1.33
-4.4: 1.75 0.03 0.19 0.00 0.03 0.04 0.98
-4.2: 1.34 0.04 0.16 0.00 0.02 0.04 0.70
-4.0: 1.47 0.04 0.20 0.00 0.02 0.04 0.75
-3.8: 1.60 0.03 0.16 0.00 0.02 0.03 0.94
-3.6: 1.62 0.02 0.10 0.00 0.03 0.02 1.09
-3.4: 2.17 0.02 0.10 0.00 0.03 0.03 1.59
-3.2: 1.78 0.02 0.10 0.00 0.01 0.02 1.33
-3.0: 2.08 0.04 0.15 0.00 0.02 0.02 1.51
-2.8: 2.29 0.04 0.18 0.00 0.01 0.03 1.66
-2.6: 2.00 0.05 0.21 0.00 0.02 0.03 1.31
-2.4: 1.39 0.05 0.23 0.00 0.01 0.03 0.77
-2.2: 1.31 0.09 0.27 0.00 0.01 0.03 0.53
-2.0: 1.20 0.07 0.25 0.00 0.01 0.02 0.51
-1.8: 1.11 0.03 0.30 0.00 0.01 0.02 0.43
-1.6: 0.95 0.02 0.30 0.00 0.01 0.01 0.31
-1.4: 0.96 0.01 0.33 0.00 0.02 0.01 0.30
-1.2: 0.92 0.01 0.34 0.00 0.02 0.01 0.25
-1.0: 0.81 0.01 0.26 0.00 0.02 0.01 0.28
-0.8: 0.64 0.01 0.16 0.00 0.02 0.01 0.29
-0.6: 0.58 0.01 0.11 0.00 0.02 0.00 0.31
-0.4: 0.23 0.01 0.04 0.00 0.01 0.00 0.12
-0.2: 0.05 0.00 0.01 0.00 0.00 0.00 0.03
0.0: 0.03 0.00 0.01 0.00 0.00 0.00 0.02
1.4: 0.03 0.00 0.00 0.00 0.00 0.00 0.00
1.6: 0.19 0.01 0.03 0.01 0.02 0.01 0.02
1.8: 0.49 0.02 0.08 0.02 0.06 0.02 0.06
2.0: 0.62 0.02 0.10 0.02 0.08 0.04 0.07
2.2: 0.54 0.01 0.09 0.01 0.07 0.03 0.07
2.4: 0.66 0.02 0.12 0.02 0.08 0.03 0.09
2.6: 0.90 0.02 0.17 0.02 0.09 0.06 0.11
2.8: 0.66 0.02 0.14 0.01 0.07 0.04 0.08
3.0: 0.57 0.01 0.09 0.02 0.07 0.06 0.05
3.2: 0.49 0.01 0.06 0.01 0.07 0.06 0.04
3.4: 0.31 0.00 0.03 0.01 0.03 0.05 0.02
3.6: 0.17 0.00 0.01 0.00 0.02 0.03 0.01
3.8: 0.23 0.00 0.02 0.01 0.03 0.04 0.02
4.0: 0.21 0.00 0.01 0.01 0.02 0.04 0.01
4.2: 0.36 0.00 0.01 0.01 0.01 0.07 0.02
4.4: 0.35 0.00 0.01 0.01 0.02 0.05 0.03
4.6: 0.31 0.00 0.01 0.01 0.02 0.05 0.03
4.8: 0.36 0.00 0.01 0.01 0.02 0.06 0.03
5.0: 0.33 0.00 0.01 0.01 0.02 0.05 0.03
5.2: 0.08 0.00 0.00 0.00 0.01 0.01 0.01
5.4: 0.08 0.00 0.00 0.00 0.02 0.01 0.01
5.6: 0.10 0.00 0.00 0.01 0.01 0.01 0.01
5.8: 0.28 0.00 0.01 0.02 0.03 0.03 0.02
6.0: 0.28 0.00 0.01 0.02 0.03 0.02 0.01
6.2: 0.22 0.00 0.00 0.02 0.01 0.02 0.01
6.4: 0.45 0.00 0.01 0.04 0.02 0.04 0.02
6.6: 0.72 0.00 0.02 0.06 0.03 0.06 0.03
6.8: 0.70 0.00 0.02 0.06 0.02 0.06 0.03

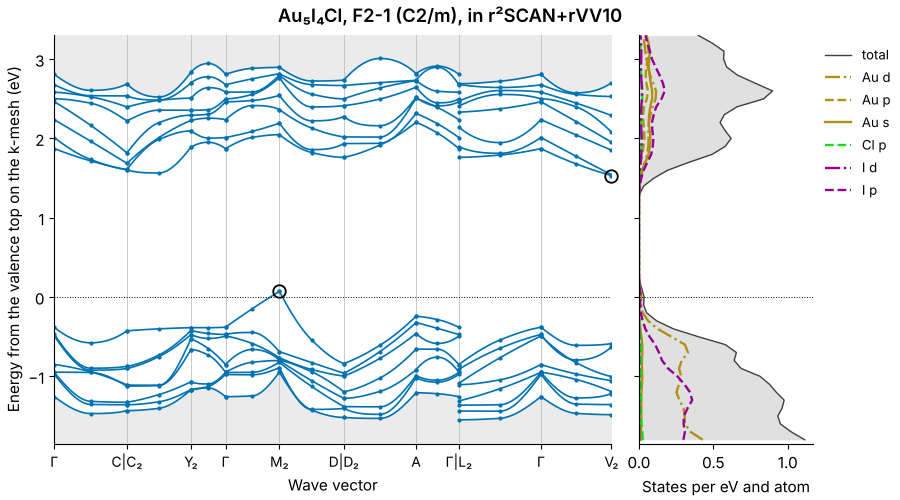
Bands and density of states of F2-1, in its cell of 20 atoms. The gap is 1.46 eV and indirect. The valence top lies at M₂ with most weight on Au d, and the conduction bottom at V₂ with most on I p. Dots are calculated levels and lines join them in order of energy; only 16 bands round the valence top were kept, and any others lie in the grey areas. Rings mark the band edges.
